# The electronic properties of each polymorph of Na15TaVSbO15

The nominal charges in Na15TaVSbO15 are Na +1, Ta +5, V +5, Sb +5 and O -2. A search with a learned interatomic potential found its low states, of which a few were chosen to stand for the rest. The states were relaxed in DFT (VASP 6.6.1, r²SCAN+rVV10, PAW, a cutoff of 600 eV, no spin-orbit coupling and no U), keeping their symmetry. They were picked by the potential's energies, as the lowest states of the close polymorphs and of some unlike ones, with samples of the orderings, so some low states are left out. The relaxations used a coarser k-mesh than the final energies and bands. A structure is given by its space group, its conventional cell in Å and degrees, and one atom of each site, with its Wyckoff position and fractional coordinates. Wave vectors and meshes refer to the primitive cell that was calculated, which isn't always the one printed. An atom's neighbours are those within 1.2 times the distance of its nearest, with each distance scaled by the two atoms' covalent radii, and any within the sum of those radii.

The states, with their space group (at a looser tolerance than in the listed structures), their energy in meV per atom above the lowest in DFT and in the learned potential, their volume in Å³/atom, and their r²SCAN+rVV10 gap in eV:
F1-1 (one ordering of polymorph F1), Cm: 0.0, 0.0, 13.30, 2.48 (5.39 in the hybrid)
F2-1 (one ordering of polymorph F2), P1: +0.5, +0.1, 13.38, 2.40 (5.31 in the hybrid)
S8 (an ordered state), P1: +2.1, +4.8, 13.03, 2.54 (5.48 in the hybrid)
F3-1 (one ordering of polymorph F3), P1: +3.1, +3.0, 13.38, 2.30 (5.22 in the hybrid)
S7 (an ordered state), Cm: +3.4, +4.2, 13.27, 2.28 (5.19 in the hybrid)
S9 (an ordered state), Cm: +3.6, +5.2, 13.13, 2.36 (5.28 in the hybrid)
S10 (an ordered state), Cm: +3.7, +5.8, 13.10, 2.44 (5.35 in the hybrid)
S5 (an ordered state), Cm: +4.2, +3.8, 13.40, 2.31 (5.19 in the hybrid)
S4 (an ordered state), P1: +4.3, +3.7, 13.47, 2.00 (4.92 in the hybrid)
S29 (an ordered state of polymorph S4), Cm: +4.8, +8.6, 13.25, 2.19 (5.09 in the hybrid)
F1-2 (an ordering of polymorph F1), Cm: +7.4, +7.8, 13.31, 2.03 (4.87 in the hybrid)
S19 (an ordered state), P1: +7.5, +7.7, 13.43, 2.12 (5.04 in the hybrid)
S23 (an ordered state), P1: +7.8, +8.0, 13.41, 2.07 (4.94 in the hybrid)
F2-2 (an ordering of polymorph F2), P1: +8.0, +7.9, 13.38, 2.00 (4.83 in the hybrid)
S28 (an ordered state of polymorph S4), P1: +9.6, +8.5, 13.50, 2.34 (5.29 in the hybrid)
F3-2 (an ordering of polymorph F3), P1: +9.7, +9.8, 13.38, 1.94 (4.76 in the hybrid)
S67 (an ordered state), P1: +13.2, +12.8, 13.52, 2.11 (4.94 in the hybrid)
S146 (an ordered state), P1: +18.9, +18.1, 13.54, 2.19 (5.10 in the hybrid)
S232 (an ordered state), P1: +25.4, +25.9, 13.26, 2.86 (5.94 in the hybrid)
S261 (an ordered state of polymorph S4), P1: +31.6, +28.7, 13.64, 2.03 (4.79 in the hybrid)
F4-1 (an ordered state), P1: +33.7, +32.8, 13.53, 1.61 (4.30 in the hybrid)
F4-10 (an ordering of polymorph S4), P1: +39.6, +40.7, 13.33, 2.20 (5.23 in the hybrid)
F1-SQS (a special quasirandom structure of polymorph F1), Cm: +45.8, +49.5, 13.30, 2.16 (5.07 in the hybrid)
The hybrid's share of exact exchange is 1/ε∞. For F2-1, F3-1, S5, S10, F2-2, S28, F3-2, S67, S146, S232, S261, F4-1, F4-10, S23, S4, S29, S19, S7, S8 and S9 it was taken from another low structure's ε∞. Any other ordering takes its framework's.

The polymorphs in DFT, with the static energy of the lowest state calculated for each, in meV per atom above the lowest of all and then against the competing mixture:
F1: 0.0, +2.0
F2: +0.5, +2.6
S8: +2.1, +4.2
F3: +3.1, +5.2
S7: +3.4, +5.4
S9: +3.6, +5.6
S10: +3.7, +5.7
S5: +4.2, +6.2
S4: +4.3, +6.3
S19: +7.5, +9.5
S23: +7.8, +9.8
S67: +13.2, +15.2
S146: +18.9, +21.0
S232: +25.4, +27.4
F4-1: +33.7, +35.7
In static DFT Na15TaVSbO15 lies 2.0 meV/atom above Na5VO5, Na2O, Na5SbO5 and Na3TaO4, which are DFT's lowest mixture of the solids that the potential put in a mixture at any temperature. With the potential's free energies shifted by DFT, the lowest polymorph with DFT and its free energy above the products in meV per atom are F1 at +3.2 at 100 K, F1 at +4.5 at 300 K, F1 at +5.7 at 450 K, F1 at +6.8 at 600 K and S4 at +7.5 at 900 K. On that basis, at 100 and 300 K Na15TaVSbO15 is within 5 meV/atom of Na2O, Na3TaO4, Na5SbO5 and Na5VO5, which is taken as too close to call; at 450, 600 and 900 K it is unstable, and would split into Na2O, Na3TaO4, Na5SbO5 and Na5VO5.

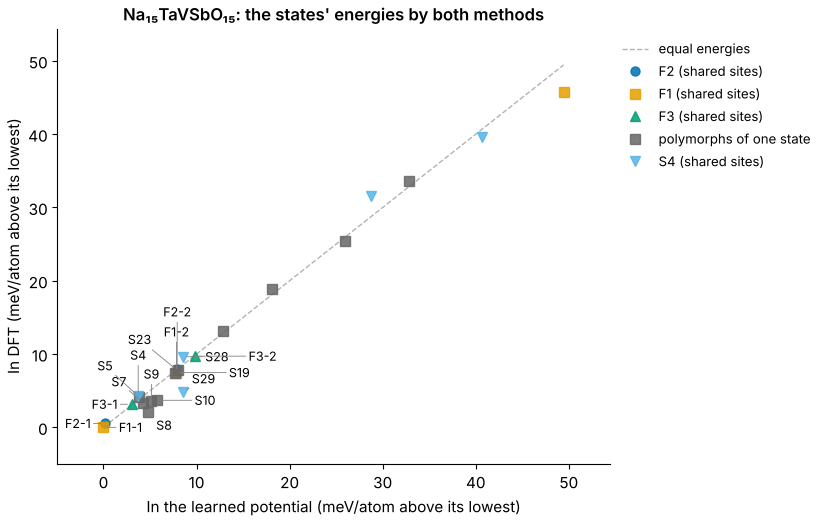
The static energies of the 23 states relaxed in r²SCAN+rVV10 against the learned potential's, by polymorph. Both put F1-1 lowest. After a common shift the two differ by 1.5 meV/atom, as a root mean square.

## Each polymorph's properties

Each polymorph has its own properties, averaged over its own orderings and no others. An ordering's share is the potential's, for all the orderings that it stands for, times the Boltzmann factor of what DFT changes in the energy of its cell. Where one ordering's DFT energy is rough, its polymorph keeps the potential's shares, and DFT moves no weight. An error of 1 meV per atom in a large cell is several kT, so DFT's shares can fall on one ordering by chance, and the average under the potential's own shares follows in brackets. The spread is that over the orderings. The polymorphs' properties are for static structures, with no thermal expansion and no shift of the gap by vibrations.

Polymorph F1 at 100 K: F1-1 100%. That is 1.0 effective orderings, and the weights are the potential's.
volume: 13.30 Å³/atom
r²SCAN+rVV10 gap: 2.477 eV
r²SCAN+rVV10 direct gap: 2.532 eV
gap in the hybrid: 5.389 eV
mean inverse hole mass: 0.13 per electron mass
mean inverse electron mass: 1.73 per electron mass
framework's ε∞: 2.82

Polymorph F1 at 200 K: F1-1 100%. That is 1.0 effective orderings, and the weights are the potential's.
volume: 13.30 Å³/atom
r²SCAN+rVV10 gap: 2.477 eV, spread 0.000 (2.477)
r²SCAN+rVV10 direct gap: 2.532 eV, spread 0.000 (2.532)
gap in the hybrid: 5.389 eV, spread 0.000 (5.389)
mean inverse hole mass: 0.13 per electron mass
mean inverse electron mass: 1.73 per electron mass, spread 0.00 (1.73)
framework's ε∞: 2.82

Polymorph F1 at 300 K: F1-1 100%. That is 1.0 effective orderings, and the weights are the potential's.
volume: 13.30 Å³/atom, spread 0.00 (13.30)
r²SCAN+rVV10 gap: 2.477 eV, spread 0.004 (2.477)
r²SCAN+rVV10 direct gap: 2.532 eV, spread 0.004 (2.532)
gap in the hybrid: 5.389 eV, spread 0.004 (5.389)
mean inverse hole mass: 0.13 per electron mass
mean inverse electron mass: 1.73 per electron mass, spread 0.00 (1.73)
framework's ε∞: 2.82

Polymorph F1 at 450 K: F1-1 100%. That is 1.0 effective orderings, and DFT moved 0.1% of the weight.
volume: 13.30 Å³/atom, spread 0.00 (13.30)
r²SCAN+rVV10 gap: 2.476 eV, spread 0.019 (2.476)
r²SCAN+rVV10 direct gap: 2.531 eV, spread 0.019 (2.532)
gap in the hybrid: 5.388 eV, spread 0.022 (5.388)
mean inverse hole mass: 0.13 per electron mass
mean inverse electron mass: 1.73 per electron mass, spread 0.01 (1.73)
framework's ε∞: 2.82

Polymorph F1 at 600 K: F1-1 99%. That is 1.0 effective orderings, and DFT moved 0.2% of the weight.
volume: 13.30 Å³/atom, spread 0.00 (13.30)
r²SCAN+rVV10 gap: 2.473 eV, spread 0.041 (2.474)
r²SCAN+rVV10 direct gap: 2.528 eV, spread 0.042 (2.529)
gap in the hybrid: 5.385 eV, spread 0.048 (5.386)
mean inverse hole mass: 0.13 per electron mass
mean inverse electron mass: 1.72 per electron mass, spread 0.01 (1.72)
framework's ε∞: 2.82

Polymorph F1 at 750 K: F1-1 98%, F1-2 2.2%. That is 1.0 effective orderings, and DFT moved 0.4% of the weight.
volume: 13.30 Å³/atom, spread 0.00 (13.30)
r²SCAN+rVV10 gap: 2.467 eV, spread 0.065 (2.469)
r²SCAN+rVV10 direct gap: 2.522 eV, spread 0.067 (2.524)
gap in the hybrid: 5.378 eV, spread 0.075 (5.380)
mean inverse hole mass: 0.13 per electron mass
mean inverse electron mass: 1.72 per electron mass, spread 0.02 (1.72)
framework's ε∞: 2.82

Polymorph F1 at 900 K: F1-1 96%, F1-2 4.0%. That is 1.1 effective orderings, and DFT moved 0.6% of the weight.
volume: 13.30 Å³/atom, spread 0.00 (13.30)
r²SCAN+rVV10 gap: 2.459 eV, spread 0.088 (2.461)
r²SCAN+rVV10 direct gap: 2.514 eV, spread 0.090 (2.517)
gap in the hybrid: 5.368 eV, spread 0.102 (5.371)
mean inverse hole mass: 0.13 per electron mass, spread 0.00 (0.13)
mean inverse electron mass: 1.72 per electron mass, spread 0.03 (1.72)
framework's ε∞: 2.82

Polymorph F1 at 1050 K: F1-1 94%, F1-2 6.2%. That is 1.1 effective orderings, and DFT moved 0.8% of the weight.
volume: 13.30 Å³/atom, spread 0.00 (13.30)
r²SCAN+rVV10 gap: 2.449 eV, spread 0.107 (2.453)
r²SCAN+rVV10 direct gap: 2.504 eV, spread 0.110 (2.508)
gap in the hybrid: 5.357 eV, spread 0.124 (5.361)
mean inverse hole mass: 0.13 per electron mass, spread 0.00 (0.13)
mean inverse electron mass: 1.72 per electron mass, spread 0.04 (1.72)
framework's ε∞: 2.82

Polymorph F1 at 1200 K: F1-1 91%, F1-2 8.5%. That is 1.2 effective orderings, and DFT moved 0.9% of the weight.
volume: 13.30 Å³/atom, spread 0.00 (13.30)
r²SCAN+rVV10 gap: 2.439 eV, spread 0.124 (2.443)
r²SCAN+rVV10 direct gap: 2.494 eV, spread 0.127 (2.498)
gap in the hybrid: 5.345 eV, spread 0.144 (5.350)
mean inverse hole mass: 0.13 per electron mass, spread 0.00 (0.13)
mean inverse electron mass: 1.71 per electron mass, spread 0.04 (1.71)
framework's ε∞: 2.82

Polymorph F1 at 1500 K: F1-1 87%, F1-2 13%. That is 1.3 effective orderings, and DFT moved 1.1% of the weight.
volume: 13.30 Å³/atom, spread 0.00 (13.30)
r²SCAN+rVV10 gap: 2.419 eV, spread 0.150 (2.424)
r²SCAN+rVV10 direct gap: 2.473 eV, spread 0.153 (2.478)
gap in the hybrid: 5.322 eV, spread 0.173 (5.328)
mean inverse hole mass: 0.13 per electron mass, spread 0.00 (0.13)
mean inverse electron mass: 1.71 per electron mass, spread 0.05 (1.71)
framework's ε∞: 2.82

Polymorph F1 at 1800 K: F1-1 83%, F1-2 17%. That is 1.4 effective orderings, and DFT moved 1.2% of the weight.
volume: 13.30 Å³/atom, spread 0.00 (13.30)
r²SCAN+rVV10 gap: 2.401 eV, spread 0.167 (2.406)
r²SCAN+rVV10 direct gap: 2.455 eV, spread 0.171 (2.460)
gap in the hybrid: 5.301 eV, spread 0.194 (5.307)
mean inverse hole mass: 0.13 per electron mass, spread 0.00 (0.13)
mean inverse electron mass: 1.70 per electron mass, spread 0.06 (1.70)
framework's ε∞: 2.82

Polymorph F2 at 100 K: F2-1 100%. That is 1.0 effective orderings, and the weights are the potential's.
volume: 13.38 Å³/atom
r²SCAN+rVV10 gap: 2.398 eV
r²SCAN+rVV10 direct gap: 2.438 eV
gap in the hybrid: 5.308 eV
mean inverse hole mass: 0.11 per electron mass
mean inverse electron mass: 1.56 per electron mass

Polymorph F2 at 200 K: F2-1 100%. That is 1.0 effective orderings, and the weights are the potential's.
volume: 13.38 Å³/atom
r²SCAN+rVV10 gap: 2.398 eV, spread 0.000 (2.398)
r²SCAN+rVV10 direct gap: 2.438 eV, spread 0.000 (2.438)
gap in the hybrid: 5.308 eV, spread 0.000 (5.308)
mean inverse hole mass: 0.11 per electron mass
mean inverse electron mass: 1.56 per electron mass

Polymorph F2 at 300 K: F2-1 100%. That is 1.0 effective orderings, and the weights are the potential's.
volume: 13.38 Å³/atom
r²SCAN+rVV10 gap: 2.398 eV, spread 0.004 (2.398)
r²SCAN+rVV10 direct gap: 2.438 eV, spread 0.004 (2.438)
gap in the hybrid: 5.308 eV, spread 0.004 (5.308)
mean inverse hole mass: 0.11 per electron mass
mean inverse electron mass: 1.56 per electron mass, spread 0.00 (1.56)

Polymorph F2 at 450 K: F2-1 100%. That is 1.0 effective orderings, and DFT moved under 0.05% of the weight.
volume: 13.38 Å³/atom, spread 0.00 (13.38)
r²SCAN+rVV10 gap: 2.397 eV, spread 0.017 (2.398)
r²SCAN+rVV10 direct gap: 2.438 eV, spread 0.017 (2.438)
gap in the hybrid: 5.307 eV, spread 0.020 (5.307)
mean inverse hole mass: 0.11 per electron mass, spread 0.00 (0.11)
mean inverse electron mass: 1.56 per electron mass, spread 0.00 (1.56)

Polymorph F2 at 600 K: F2-1 99%. That is 1.0 effective orderings, and DFT moved 0.2% of the weight.
volume: 13.38 Å³/atom, spread 0.00 (13.38)
r²SCAN+rVV10 gap: 2.395 eV, spread 0.037 (2.395)
r²SCAN+rVV10 direct gap: 2.435 eV, spread 0.038 (2.436)
gap in the hybrid: 5.304 eV, spread 0.044 (5.304)
mean inverse hole mass: 0.11 per electron mass, spread 0.00 (0.11)
mean inverse electron mass: 1.56 per electron mass, spread 0.00 (1.56)

Polymorph F2 at 750 K: F2-1 98%, F2-2 2.2%. That is 1.0 effective orderings, and DFT moved 0.3% of the weight.
volume: 13.38 Å³/atom, spread 0.00 (13.38)
r²SCAN+rVV10 gap: 2.389 eV, spread 0.059 (2.391)
r²SCAN+rVV10 direct gap: 2.429 eV, spread 0.060 (2.431)
gap in the hybrid: 5.298 eV, spread 0.069 (5.299)
mean inverse hole mass: 0.11 per electron mass, spread 0.00 (0.11)
mean inverse electron mass: 1.56 per electron mass, spread 0.00 (1.56)

Polymorph F2 at 900 K: F2-1 96%, F2-2 4.0%. That is 1.1 effective orderings, and DFT moved 0.5% of the weight.
volume: 13.38 Å³/atom, spread 0.00 (13.38)
r²SCAN+rVV10 gap: 2.382 eV, spread 0.079 (2.384)
r²SCAN+rVV10 direct gap: 2.422 eV, spread 0.081 (2.424)
gap in the hybrid: 5.289 eV, spread 0.093 (5.291)
mean inverse hole mass: 0.11 per electron mass, spread 0.00 (0.11)
mean inverse electron mass: 1.56 per electron mass, spread 0.00 (1.56)

Polymorph F2 at 1050 K: F2-1 94%, F2-2 6.2%. That is 1.1 effective orderings, and DFT moved 0.7% of the weight.
volume: 13.38 Å³/atom, spread 0.00 (13.38)
r²SCAN+rVV10 gap: 2.373 eV, spread 0.097 (2.376)
r²SCAN+rVV10 direct gap: 2.413 eV, spread 0.099 (2.416)
gap in the hybrid: 5.279 eV, spread 0.114 (5.282)
mean inverse hole mass: 0.11 per electron mass, spread 0.00 (0.11)
mean inverse electron mass: 1.56 per electron mass, spread 0.00 (1.56)

Polymorph F2 at 1200 K: F2-1 92%, F2-2 8.5%. That is 1.2 effective orderings, and DFT moved 0.8% of the weight.
volume: 13.38 Å³/atom, spread 0.00 (13.38)
r²SCAN+rVV10 gap: 2.364 eV, spread 0.112 (2.367)
r²SCAN+rVV10 direct gap: 2.404 eV, spread 0.115 (2.407)
gap in the hybrid: 5.268 eV, spread 0.132 (5.271)
mean inverse hole mass: 0.11 per electron mass, spread 0.00 (0.11)
mean inverse electron mass: 1.56 per electron mass, spread 0.00 (1.56)

Polymorph F2 at 1500 K: F2-1 87%, F2-2 13%. That is 1.3 effective orderings, and DFT moved 0.9% of the weight.
volume: 13.38 Å³/atom, spread 0.00 (13.38)
r²SCAN+rVV10 gap: 2.346 eV, spread 0.135 (2.350)
r²SCAN+rVV10 direct gap: 2.385 eV, spread 0.138 (2.389)
gap in the hybrid: 5.246 eV, spread 0.159 (5.251)
mean inverse hole mass: 0.11 per electron mass, spread 0.00 (0.11)
mean inverse electron mass: 1.56 per electron mass, spread 0.00 (1.56)

Polymorph F2 at 1800 K: F2-1 83%, F2-2 17%. That is 1.4 effective orderings, and DFT moved 0.9% of the weight.
volume: 13.38 Å³/atom, spread 0.00 (13.38)
r²SCAN+rVV10 gap: 2.330 eV, spread 0.151 (2.334)
r²SCAN+rVV10 direct gap: 2.369 eV, spread 0.154 (2.373)
gap in the hybrid: 5.227 eV, spread 0.178 (5.232)
mean inverse hole mass: 0.11 per electron mass, spread 0.00 (0.11)
mean inverse electron mass: 1.56 per electron mass, spread 0.01 (1.56)

Polymorph S8, which is taken as one ordered structure:
volume: 13.03 Å³/atom
r²SCAN+rVV10 gap: 2.544 eV
r²SCAN+rVV10 direct gap: 2.569 eV
gap in the hybrid: 5.483 eV
mean inverse hole mass: 0.12 per electron mass
mean inverse electron mass: 1.20 per electron mass

Polymorph F3 at 100 K: F3-1 100%. That is 1.0 effective orderings, and the weights are the potential's.
volume: 13.38 Å³/atom
r²SCAN+rVV10 gap: 2.297 eV
r²SCAN+rVV10 direct gap: 2.347 eV
gap in the hybrid: 5.219 eV
mean inverse hole mass: 0.12 per electron mass
mean inverse electron mass: 1.44 per electron mass

Polymorph F3 at 200 K: F3-1 100%. That is 1.0 effective orderings, and the weights are the potential's.
volume: 13.38 Å³/atom
r²SCAN+rVV10 gap: 2.297 eV, spread 0.001 (2.297)
r²SCAN+rVV10 direct gap: 2.347 eV, spread 0.001 (2.347)
gap in the hybrid: 5.219 eV, spread 0.001 (5.219)
mean inverse hole mass: 0.12 per electron mass
mean inverse electron mass: 1.44 per electron mass, spread 0.00 (1.44)

Polymorph F3 at 300 K: F3-1 100%. That is 1.0 effective orderings, and DFT moved under 0.05% of the weight.
volume: 13.38 Å³/atom, spread 0.00 (13.38)
r²SCAN+rVV10 gap: 2.297 eV, spread 0.005 (2.297)
r²SCAN+rVV10 direct gap: 2.347 eV, spread 0.005 (2.347)
gap in the hybrid: 5.219 eV, spread 0.007 (5.219)
mean inverse hole mass: 0.12 per electron mass, spread 0.00 (0.12)
mean inverse electron mass: 1.44 per electron mass, spread 0.00 (1.44)

Polymorph F3 at 450 K: F3-1 100%. That is 1.0 effective orderings, and DFT moved 0.1% of the weight.
volume: 13.38 Å³/atom, spread 0.00 (13.38)
r²SCAN+rVV10 gap: 2.296 eV, spread 0.022 (2.296)
r²SCAN+rVV10 direct gap: 2.346 eV, spread 0.022 (2.346)
gap in the hybrid: 5.217 eV, spread 0.028 (5.217)
mean inverse hole mass: 0.12 per electron mass, spread 0.00 (0.12)
mean inverse electron mass: 1.44 per electron mass, spread 0.01 (1.44)

Polymorph F3 at 600 K: F3-1 99%, F3-2 1.5%. That is 1.0 effective orderings, and DFT moved 0.2% of the weight.
volume: 13.38 Å³/atom, spread 0.00 (13.38)
r²SCAN+rVV10 gap: 2.292 eV, spread 0.044 (2.293)
r²SCAN+rVV10 direct gap: 2.341 eV, spread 0.044 (2.342)
gap in the hybrid: 5.212 eV, spread 0.055 (5.213)
mean inverse hole mass: 0.12 per electron mass, spread 0.00 (0.12)
mean inverse electron mass: 1.44 per electron mass, spread 0.01 (1.44)

Polymorph F3 at 750 K: F3-1 97%, F3-2 3.4%. That is 1.1 effective orderings, and DFT moved 0.3% of the weight.
volume: 13.38 Å³/atom, spread 0.00 (13.38)
r²SCAN+rVV10 gap: 2.285 eV, spread 0.066 (2.286)
r²SCAN+rVV10 direct gap: 2.335 eV, spread 0.066 (2.336)
gap in the hybrid: 5.203 eV, spread 0.082 (5.205)
mean inverse hole mass: 0.12 per electron mass, spread 0.00 (0.12)
mean inverse electron mass: 1.45 per electron mass, spread 0.02 (1.44)

Polymorph F3 at 900 K: F3-1 94%, F3-2 5.8%. That is 1.1 effective orderings, and DFT moved 0.5% of the weight.
volume: 13.38 Å³/atom, spread 0.00 (13.38)
r²SCAN+rVV10 gap: 2.276 eV, spread 0.084 (2.278)
r²SCAN+rVV10 direct gap: 2.326 eV, spread 0.085 (2.328)
gap in the hybrid: 5.192 eV, spread 0.106 (5.195)
mean inverse hole mass: 0.12 per electron mass, spread 0.00 (0.12)
mean inverse electron mass: 1.45 per electron mass, spread 0.02 (1.45)

Polymorph F3 at 1050 K: F3-1 92%, F3-2 8.4%. That is 1.2 effective orderings, and DFT moved 0.6% of the weight.
volume: 13.38 Å³/atom, spread 0.00 (13.38)
r²SCAN+rVV10 gap: 2.267 eV, spread 0.100 (2.269)
r²SCAN+rVV10 direct gap: 2.317 eV, spread 0.101 (2.319)
gap in the hybrid: 5.181 eV, spread 0.126 (5.183)
mean inverse hole mass: 0.12 per electron mass, spread 0.00 (0.12)
mean inverse electron mass: 1.45 per electron mass, spread 0.03 (1.45)

Polymorph F3 at 1200 K: F3-1 89%, F3-2 11%. That is 1.2 effective orderings, and DFT moved 0.6% of the weight.
volume: 13.38 Å³/atom, spread 0.00 (13.38)
r²SCAN+rVV10 gap: 2.258 eV, spread 0.113 (2.260)
r²SCAN+rVV10 direct gap: 2.307 eV, spread 0.114 (2.309)
gap in the hybrid: 5.169 eV, spread 0.142 (5.172)
mean inverse hole mass: 0.12 per electron mass, spread 0.00 (0.12)
mean inverse electron mass: 1.45 per electron mass, spread 0.03 (1.45)

Polymorph F3 at 1500 K: F3-1 84%, F3-2 16%. That is 1.4 effective orderings, and DFT moved 0.7% of the weight.
volume: 13.38 Å³/atom, spread 0.00 (13.38)
r²SCAN+rVV10 gap: 2.240 eV, spread 0.132 (2.243)
r²SCAN+rVV10 direct gap: 2.289 eV, spread 0.133 (2.292)
gap in the hybrid: 5.147 eV, spread 0.166 (5.150)
mean inverse hole mass: 0.12 per electron mass, spread 0.00 (0.12)
mean inverse electron mass: 1.46 per electron mass, spread 0.04 (1.46)

Polymorph F3 at 1800 K: F3-1 80%, F3-2 20%. That is 1.5 effective orderings, and DFT moved 0.7% of the weight.
volume: 13.38 Å³/atom, spread 0.00 (13.38)
r²SCAN+rVV10 gap: 2.226 eV, spread 0.144 (2.228)
r²SCAN+rVV10 direct gap: 2.275 eV, spread 0.146 (2.277)
gap in the hybrid: 5.128 eV, spread 0.182 (5.132)
mean inverse hole mass: 0.12 per electron mass, spread 0.00 (0.12)
mean inverse electron mass: 1.46 per electron mass, spread 0.04 (1.46)

Polymorph S7, which is taken as one ordered structure:
volume: 13.27 Å³/atom
r²SCAN+rVV10 gap: 2.282 eV
r²SCAN+rVV10 direct gap: 2.282 eV
gap in the hybrid: 5.186 eV
mean inverse hole mass: 0.18 per electron mass
mean inverse electron mass: 1.57 per electron mass

Polymorph S9, which is taken as one ordered structure:
volume: 13.13 Å³/atom
r²SCAN+rVV10 gap: 2.365 eV
r²SCAN+rVV10 direct gap: 2.432 eV
gap in the hybrid: 5.282 eV
mean inverse hole mass: 0.07 per electron mass
mean inverse electron mass: 1.53 per electron mass

Polymorph S10, which is taken as one ordered structure:
volume: 13.10 Å³/atom
r²SCAN+rVV10 gap: 2.441 eV
r²SCAN+rVV10 direct gap: 2.441 eV
gap in the hybrid: 5.353 eV
mean inverse hole mass: 0.17 per electron mass
mean inverse electron mass: 1.59 per electron mass

Polymorph S5, which is taken as one ordered structure:
volume: 13.40 Å³/atom
r²SCAN+rVV10 gap: 2.311 eV
r²SCAN+rVV10 direct gap: 2.374 eV
gap in the hybrid: 5.193 eV
mean inverse hole mass: 0.12 per electron mass
mean inverse electron mass: 1.65 per electron mass

Polymorph S4, from its one ordering with a weight in DFT, S29:
volume: 13.25 Å³/atom
r²SCAN+rVV10 gap: 2.195 eV
r²SCAN+rVV10 direct gap: 2.195 eV
gap in the hybrid: 5.089 eV
mean inverse hole mass: 0.20 per electron mass
mean inverse electron mass: 1.73 per electron mass

Polymorph S19, which is taken as one ordered structure:
volume: 13.43 Å³/atom
r²SCAN+rVV10 gap: 2.116 eV
r²SCAN+rVV10 direct gap: 2.209 eV
gap in the hybrid: 5.042 eV
mean inverse hole mass: 0.14 per electron mass
mean inverse electron mass: 1.23 per electron mass

Polymorph S23, which is taken as one ordered structure:
volume: 13.41 Å³/atom
r²SCAN+rVV10 gap: 2.066 eV
r²SCAN+rVV10 direct gap: 2.186 eV
gap in the hybrid: 4.939 eV
mean inverse hole mass: 0.12 per electron mass
mean inverse electron mass: 1.57 per electron mass

Polymorph S67, which is taken as one ordered structure:
volume: 13.52 Å³/atom
r²SCAN+rVV10 gap: 2.108 eV
r²SCAN+rVV10 direct gap: 2.133 eV
gap in the hybrid: 4.939 eV
mean inverse hole mass: 0.01 per electron mass
mean inverse electron mass: 1.50 per electron mass

Polymorph S146, which is taken as one ordered structure:
volume: 13.54 Å³/atom
r²SCAN+rVV10 gap: 2.185 eV
r²SCAN+rVV10 direct gap: 2.213 eV
gap in the hybrid: 5.096 eV
mean inverse hole mass: 0.07 per electron mass
mean inverse electron mass: 1.66 per electron mass

Polymorph S232, which is taken as one ordered structure:
volume: 13.26 Å³/atom
r²SCAN+rVV10 gap: 2.860 eV
r²SCAN+rVV10 direct gap: 2.888 eV
gap in the hybrid: 5.940 eV
mean inverse hole mass: 0.14 per electron mass
mean inverse electron mass: 0.62 per electron mass

Polymorph F4-1, which is taken as one ordered structure:
volume: 13.53 Å³/atom
r²SCAN+rVV10 gap: 1.606 eV
r²SCAN+rVV10 direct gap: 1.606 eV
gap in the hybrid: 4.303 eV
mean inverse hole mass: 0.12 per electron mass
mean inverse electron mass: 1.55 per electron mass

The average r²SCAN+rVV10 gap of polymorph F2 at 900 K, as each ordering's share times its value:
F2-1: 0.9597 × 2.398 = 2.3015
F2-2: 0.0403 × 1.997 = 0.0805
The sum is 2.3819 over shares of 1.0000, which gives 2.382 eV.

The average r²SCAN+rVV10 gap of polymorph F1 at 900 K, as each ordering's share times its value:
F1-1: 0.9596 × 2.477 = 2.3766
F1-2: 0.0404 × 2.031 = 0.0821
The sum is 2.4587 over shares of 1.0000, which gives 2.459 eV.

The average r²SCAN+rVV10 gap of polymorph F3 at 900 K, as each ordering's share times its value:
F3-1: 0.9423 × 2.297 = 2.1648
F3-2: 0.0577 × 1.935 = 0.1117
The sum is 2.2765 over shares of 1.0000, which gives 2.277 eV.

The mean density of states of polymorph F2 at 300 K, per eV and atom, every 0.2 eV from -8 eV, with each ordering's valence top or Fermi level at 0:
0.00 0.00 0.00 0.00 0.00 0.01 0.21 0.08 0.00 0.00 0.00 0.00 0.00 0.00 0.00 0.01 0.20 0.80 0.43 0.07 0.14 0.52 0.73 1.21 1.01 0.31 0.01 0.03 0.47 0.75 0.64 0.54 0.34 0.51 0.67 0.58 1.03 0.94 0.39 0.45 0.50 0.02 0.00 0.00 0.00 0.00 0.00 0.00 0.00 0.00 0.00 0.00 0.11 0.43 0.11 0.07 0.08 0.14 0.20 0.36 0.35 0.24 0.16 0.13 0.06 0.23 0.44 0.33 0.21 0.10 0.18

The mean density of states of polymorph F2 at 900 K, per eV and atom, every 0.2 eV from -8 eV, with each ordering's valence top or Fermi level at 0:
0.00 0.00 0.01 0.00 0.00 0.01 0.20 0.08 0.00 0.00 0.00 0.00 0.00 0.00 0.00 0.01 0.21 0.80 0.43 0.09 0.15 0.51 0.71 1.18 0.99 0.32 0.05 0.05 0.49 0.75 0.63 0.54 0.37 0.52 0.66 0.57 1.00 0.95 0.39 0.45 0.50 0.02 0.00 0.00 0.00 0.00 0.00 0.00 0.00 0.00 0.00 0.00 0.12 0.43 0.12 0.07 0.08 0.14 0.20 0.35 0.35 0.24 0.16 0.13 0.07 0.22 0.42 0.33 0.21 0.11 0.18

The mean density of states of polymorph F1 at 300 K, per eV and atom, every 0.2 eV from -8 eV, with each ordering's valence top or Fermi level at 0:
0.00 0.00 0.00 0.00 0.00 0.01 0.21 0.08 0.00 0.00 0.00 0.00 0.00 0.00 0.00 0.02 0.19 0.73 0.53 0.05 0.13 0.49 0.67 1.18 1.06 0.34 0.06 0.03 0.44 0.72 0.65 0.55 0.34 0.48 0.66 0.60 1.03 0.99 0.35 0.49 0.52 0.02 0.00 0.00 0.00 0.00 0.00 0.00 0.00 0.00 0.00 0.00 0.07 0.46 0.12 0.06 0.06 0.10 0.16 0.30 0.48 0.35 0.13 0.09 0.19 0.18 0.32 0.51 0.27 0.09 0.05

The mean density of states of polymorph F1 at 900 K, per eV and atom, every 0.2 eV from -8 eV, with each ordering's valence top or Fermi level at 0:
0.00 0.00 0.01 0.00 0.00 0.01 0.20 0.08 0.00 0.00 0.00 0.00 0.00 0.00 0.00 0.02 0.19 0.73 0.52 0.07 0.15 0.48 0.65 1.15 1.03 0.34 0.09 0.04 0.45 0.73 0.64 0.54 0.36 0.50 0.66 0.59 1.00 0.99 0.36 0.49 0.52 0.02 0.00 0.00 0.00 0.00 0.00 0.00 0.00 0.00 0.00 0.00 0.08 0.46 0.12 0.06 0.06 0.09 0.16 0.30 0.48 0.34 0.13 0.10 0.19 0.18 0.31 0.49 0.28 0.10 0.04

The mean density of states of polymorph F3 at 300 K, per eV and atom, every 0.2 eV from -8 eV, with each ordering's valence top or Fermi level at 0:
0.00 0.00 0.00 0.00 0.00 0.02 0.22 0.07 0.00 0.00 0.00 0.00 0.00 0.00 0.00 0.00 0.15 0.74 0.56 0.06 0.13 0.59 0.74 1.09 1.02 0.35 0.01 0.02 0.43 0.79 0.63 0.51 0.40 0.49 0.68 0.59 1.01 0.94 0.40 0.47 0.48 0.02 0.00 0.00 0.00 0.00 0.00 0.00 0.00 0.00 0.00 0.01 0.11 0.44 0.12 0.07 0.07 0.08 0.19 0.38 0.49 0.22 0.16 0.09 0.03 0.29 0.39 0.43 0.30 0.08 0.02

The mean density of states of polymorph F3 at 900 K, per eV and atom, every 0.2 eV from -8 eV, with each ordering's valence top or Fermi level at 0:
0.00 0.00 0.01 0.00 0.00 0.02 0.21 0.06 0.00 0.00 0.00 0.00 0.00 0.00 0.00 0.00 0.16 0.74 0.56 0.09 0.14 0.57 0.70 1.06 0.99 0.36 0.06 0.05 0.45 0.80 0.61 0.51 0.43 0.51 0.67 0.56 0.98 0.95 0.41 0.47 0.48 0.02 0.00 0.00 0.00 0.00 0.00 0.00 0.00 0.00 0.00 0.01 0.12 0.44 0.12 0.07 0.07 0.08 0.19 0.38 0.48 0.22 0.16 0.09 0.04 0.28 0.38 0.43 0.30 0.09 0.02

The mean density of states of polymorph S4 at 300 K, per eV and atom, every 0.2 eV from -8 eV, with each ordering's valence top or Fermi level at 0:
0.00 0.00 0.00 0.00 0.00 0.04 0.23 0.04 0.00 0.00 0.00 0.00 0.00 0.00 0.00 0.00 0.08 0.74 0.64 0.06 0.11 0.38 0.84 1.01 0.94 0.61 0.06 0.01 0.38 0.77 0.56 0.58 0.38 0.48 0.69 0.68 0.92 1.06 0.33 0.59 0.43 0.02 0.00 0.00 0.00 0.00 0.00 0.00 0.00 0.00 0.00 0.01 0.04 0.33 0.30 0.09 0.09 0.07 0.11 0.12 0.41 0.50 0.16 0.18 0.23 0.20 0.23 0.55 0.30 0.02 0.01 0.02 0.08 0.16 0.23 0.27 0.17 0.23 0.24 0.21 0.21 0.28 0.29 0.26 0.34 0.34 0.29 0.34 0.27 0.39 0.32 0.32 0.37 0.40 0.40 0.51 0.43 0.48 0.41 0.31 0.34 0.30 0.26

The mean density of states of polymorph S4 at 900 K, per eV and atom, every 0.2 eV from -8 eV, with each ordering's valence top or Fermi level at 0:
0.00 0.00 0.00 0.00 0.00 0.04 0.23 0.04 0.00 0.00 0.00 0.00 0.00 0.00 0.00 0.00 0.08 0.74 0.64 0.06 0.11 0.38 0.84 1.01 0.94 0.61 0.06 0.01 0.38 0.77 0.56 0.58 0.38 0.48 0.69 0.68 0.92 1.06 0.33 0.59 0.43 0.02 0.00 0.00 0.00 0.00 0.00 0.00 0.00 0.00 0.00 0.01 0.04 0.33 0.30 0.09 0.09 0.07 0.11 0.12 0.41 0.50 0.16 0.18 0.23 0.20 0.23 0.55 0.30 0.02 0.01 0.02 0.08 0.16 0.23 0.27 0.17 0.23 0.24 0.21 0.21 0.28 0.29 0.26 0.34 0.34 0.29 0.34 0.27 0.39 0.32 0.32 0.37 0.40 0.40 0.51 0.43 0.48 0.41 0.31 0.34 0.30 0.26

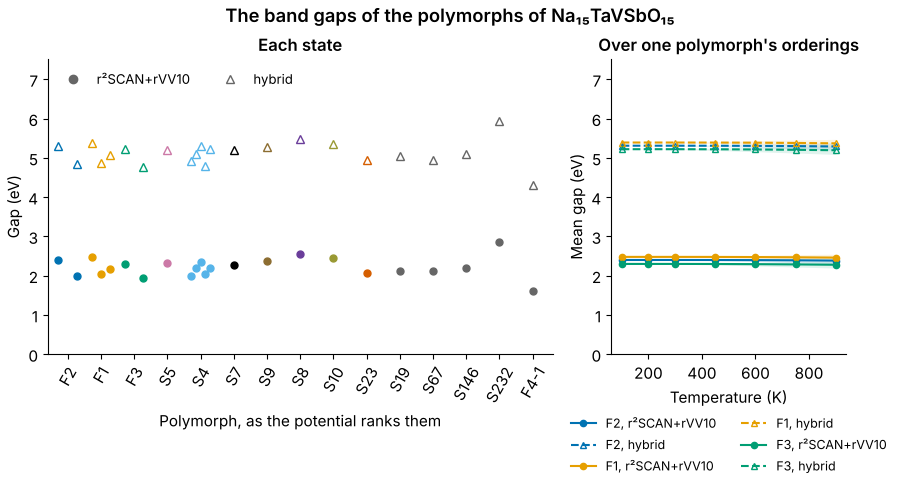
Left, the gaps of each polymorph's states that have DFT, with the hybrid's as triangles; in r²SCAN+rVV10 F2 has 2.00 to 2.40 eV. Right, each polymorph with shared sites averaged over its own static orderings alone, with their spread shaded. In r²SCAN+rVV10 F2 has 2.40 eV at 300 K and 2.38 at 900 K; F1 has 2.48 eV at 300 K and 2.46 at 900 K; F3 has 2.30 eV at 300 K and 2.28 at 900 K.

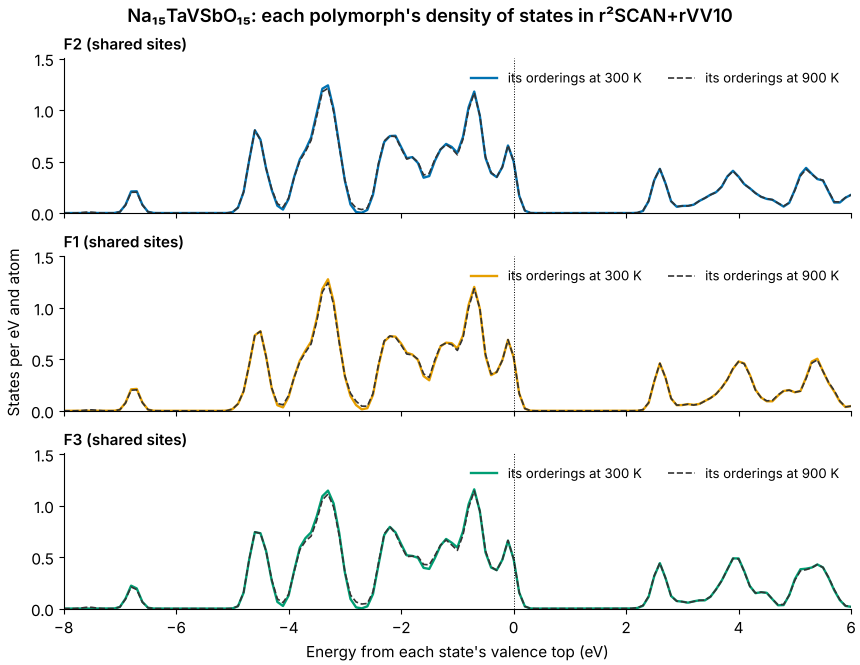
The density of states of F2, F1 and F3, the lowest 3 polymorphs in the potential at 300 K that have DFT. F2, F1 and F3 are each averaged over its own static orderings, as weighted at 300 and 900 K. Each state's valence top is put at 0, and each is smeared by 0.1 eV.
